# The statistical mechanics of Cs5K5Rb6Tl5Au6Cl18F9

The nominal charges in Cs5K5Rb6Tl5Au6Cl18F9 are Cs +1, K +1, Rb +1, Tl +1, Au +1, Cl -1 and F -1. This works out the orderings within each of its polymorphs, which polymorph is lowest at each temperature, and whether it would split into other compounds. These energies come from a learned interatomic potential, not from DFT, and are for static structures at zero pressure. Heights are in meV per atom above the lowest state that the search found. A structure is given by its space group, its conventional cell in Å and degrees, and one atom of each site, with its Wyckoff position and fractional coordinates. Wave vectors and meshes refer to the primitive cell that was calculated, which isn't always the one printed. An atom's neighbours are those within 1.2 times the distance of its nearest, with each distance scaled by the two atoms' covalent radii, and any within the sum of those radii.

## Exchanges

The energy in eV to exchange two atoms and relax, from the cheapest to the dearest exchange tried:
In S5, in a cell of 54 atoms: F with Cl, 0.35 to 1.03; K with Rb, -0.02 to 0.22; K with Cs, 0.16 to 0.51; K with Au, 0.83 to 1.56; K with Tl, 0.28 to 0.73; Rb with Cs, -0.01 to 0.15; Rb with Au, 0.81 to 1.48; Rb with Tl, 0.10 to 0.54; Cs with Au, 0.45 to 1.77; Cs with Tl, 0.17 to 0.53; Au with Tl, 0.86 to 1.33.
In S19, in a cell of 54 atoms: F with Cl, 0.40 to 0.79; K with Rb, 0.03 to 0.19; K with Cs, 0.18 to 0.46; K with Au, 0.95 to 1.72; K with Tl, 0.18 to 0.51; Rb with Cs, -0.03 to 0.13; Rb with Au, 0.68 to 1.32; Rb with Tl, 0.15 to 0.53; Cs with Au, 0.92 to 1.69; Cs with Tl, 0.11 to 0.66; Au with Tl, 0.75 to 1.63.
In S22, in a cell of 54 atoms: F with Cl, 0.22 to 0.91; K with Rb, -0.01 to 0.19; K with Cs, 0.17 to 0.46; K with Au, 0.80 to 1.51; K with Tl, -0.03 to 0.39; Rb with Cs, -0.01 to 0.14; Rb with Au, 0.79 to 1.36; Rb with Tl, -0.07 to 0.42; Cs with Au, 0.93 to 1.81; Cs with Tl, 0.09 to 0.70; Au with Tl, 0.55 to 1.63.
In S29, in a cell of 54 atoms: F with Cl, 0.41 to 0.80; K with Rb, -0.06 to 0.09; K with Cs, -0.01 to 0.43; K with Au, 0.63 to 1.68; K with Tl, 0.14 to 0.57; Rb with Cs, 0.00 to 0.18; Rb with Au, 0.29 to 1.30; Rb with Tl, 0.11 to 0.54; Cs with Au, 0.88 to 1.59; Cs with Tl, 0.21 to 0.49; Au with Tl, 0.48 to 1.51.
In S35, in a cell of 54 atoms: F with Cl, 0.27 to 0.86; K with Rb, 0.07 to 0.23; K with Cs, 0.09 to 0.42; K with Au, 1.04 to 1.41; K with Tl, 0.18 to 0.46; Rb with Cs, -0.14 to 0.06; Rb with Au, 0.59 to 1.48; Rb with Tl, 0.16 to 0.50; Cs with Au, 0.82 to 1.45; Cs with Tl, 0.22 to 0.64; Au with Tl, 0.73 to 1.36.
In S41, in a cell of 54 atoms: F with Cl, 0.37 to 0.98; K with Rb, -0.03 to 0.14; K with Cs, 0.08 to 0.47; K with Au, 0.77 to 1.72; K with Tl, 0.08 to 0.30; Rb with Cs, -0.04 to 0.20; Rb with Au, 0.74 to 1.51; Rb with Tl, 0.01 to 0.45; Cs with Au, 0.67 to 1.83; Cs with Tl, 0.10 to 0.75; Au with Tl, 0.94 to 1.60.
In S44, in a cell of 54 atoms: F with Cl, 0.27 to 0.81; K with Rb, 0.02 to 0.10; K with Cs, 0.00 to 0.43; K with Au, 0.65 to 1.74; K with Tl, 0.12 to 0.57; Rb with Cs, 0.01 to 0.18; Rb with Au, 0.53 to 1.49; Rb with Tl, 0.09 to 0.52; Cs with Au, 0.67 to 1.64; Cs with Tl, 0.12 to 0.52; Au with Tl, 0.92 to 1.68.
In S55, in a cell of 54 atoms: F with Cl, 0.50 to 0.86; K with Rb, 0.06 to 0.20; K with Cs, 0.15 to 0.38; K with Au, 1.00 to 1.63; K with Tl, 0.17 to 0.45; Rb with Cs, -0.06 to 0.12; Rb with Au, 0.79 to 1.09; Rb with Tl, 0.09 to 0.29; Cs with Au, 1.06 to 1.70; Cs with Tl, 0.04 to 0.36; Au with Tl, 0.77 to 1.58.
In S57, in a cell of 54 atoms: F with Cl, 0.03 to 0.71; K with Rb, 0.05 to 0.20; K with Cs, 0.09 to 0.38; K with Au, 0.58 to 1.56; K with Tl, 0.17 to 0.51; Rb with Cs, -0.13 to 0.10; Rb with Au, 0.54 to 1.56; Rb with Tl, 0.09 to 0.41; Cs with Au, 0.73 to 1.43; Cs with Tl, 0.20 to 0.51; Au with Tl, 0.62 to 1.50.
In S58, in a cell of 54 atoms: F with Cl, 0.13 to 0.68; K with Rb, 0.03 to 0.16; K with Cs, 0.09 to 0.34; K with Au, 1.10 to 1.61; K with Tl, 0.17 to 0.60; Rb with Cs, -0.10 to 0.03; Rb with Au, 0.77 to 1.55; Rb with Tl, 0.15 to 0.55; Cs with Au, 0.76 to 1.66; Cs with Tl, 0.20 to 0.53; Au with Tl, 1.06 to 1.54.
In S62, in a cell of 54 atoms: F with Cl, 0.36 to 0.98; K with Rb, 0.01 to 0.18; K with Cs, 0.10 to 0.40; K with Au, 1.02 to 1.66; K with Tl, 0.18 to 0.44; Rb with Cs, -0.04 to 0.08; Rb with Au, 0.72 to 1.66; Rb with Tl, -0.07 to 0.25; Cs with Au, 0.69 to 2.01; Cs with Tl, 0.19 to 0.65; Au with Tl, 0.90 to 1.61.
In S65, in a cell of 54 atoms: F with Cl, 0.16 to 1.08; K with Rb, -0.01 to 0.25; K with Cs, 0.03 to 0.48; K with Au, 0.57 to 1.63; K with Tl, 0.16 to 0.59; Rb with Cs, -0.05 to 0.20; Rb with Au, 0.68 to 1.41; Rb with Tl, 0.03 to 0.51; Cs with Au, 0.66 to 1.46; Cs with Tl, 0.15 to 0.44; Au with Tl, 0.85 to 1.52.
In S3924, in a cell of 54 atoms: F with Cl, 0.03 to 0.82; K with Rb, -0.03 to 0.13; K with Cs, 0.07 to 0.27; K with Au, 0.16 to 1.41; K with Tl, 0.04 to 0.35; Rb with Cs, -0.04 to 0.20; Rb with Au, 0.07 to 1.11; Rb with Tl, -0.09 to 0.34; Cs with Au, -0.22 to 1.03; Cs with Tl, -0.09 to 0.49; Au with Tl, -0.03 to 1.02.

## Framework F1

Framework F1 was taken from state S5. In its cell of 54 atoms, K, Rb, Cs, Au and Tl share sites, which gives 12155534490939840 arrangements. With the shared sites taken as alike it has space group P1, and 1 symmetry operations map the cell on itself. 4947 distinct ones were relaxed. A lattice cluster expansion proposed most of them, by importance sampling, but every energy is the potential's own. In 2978 the atoms left the framework as they relaxed. Most random orderings don't keep this framework.

At 300 K, kT = 0.02585 eV. For F1, the 10 largest terms g exp(−ΔE/kT), with ΔE in eV for the cell of 54 atoms above its lowest ordering, and g the number of arrangements that an ordering stands for:
140.5 × exp(−0.0948/0.02585) = 3.587
35.84 × exp(−0.0658/0.02585) = 2.815
248.6 × exp(−0.1166/0.02585) = 2.729
3247 × exp(−0.1896/0.02585) = 2.116
193.3 × exp(−0.1206/0.02585) = 1.819
7.442 × exp(−0.0368/0.02585) = 1.794
13.16 × exp(−0.0536/0.02585) = 1.654
16.61 × exp(−0.0613/0.02585) = 1.548
120.9 × exp(−0.1129/0.02585) = 1.537
3.209 × exp(−0.0204/0.02585) = 1.457
The other 4937 orderings add 50.9.
Z = 71.95, so F = −kT ln Z = -0.1105 eV for the cell, or -2.05 meV/atom. The mean ΔE is 0.0976 eV, so S = ln Z + ⟨ΔE⟩/kT = 4.276 + 3.775 = 8.051 k for the cell, against ln 12155534490939840 = 37.036 k for a random arrangement.

At 900 K, kT = 0.07756 eV. For F1, the 10 largest terms g exp(−ΔE/kT), with ΔE in eV for the cell of 54 atoms above its lowest ordering, and g the number of arrangements that an ordering stands for:
1.291e+08 × exp(−0.7919/0.07756) = 4749
2.462e+05 × exp(−0.3527/0.07756) = 2608
1.2e+07 × exp(−0.6596/0.07756) = 2430
1.108e+07 × exp(−0.6848/0.07756) = 1621
3.134e+05 × exp(−0.4164/0.07756) = 1460
2.956e+07 × exp(−0.7732/0.07756) = 1383
5.256e+05 × exp(−0.4628/0.07756) = 1347
1.053e+05 × exp(−0.3475/0.07756) = 1193
3.271e+06 × exp(−0.6212/0.07756) = 1087
3.552e+05 × exp(−0.4711/0.07756) = 817.4
The other 4937 orderings add 3.937e+04.
Z = 5.806e+04, so F = −kT ln Z = -0.8507 eV for the cell, or -15.75 meV/atom. The mean ΔE is 0.6035 eV, so S = ln Z + ⟨ΔE⟩/kT = 10.969 + 7.781 = 18.751 k for the cell, against ln 12155534490939840 = 37.036 k for a random arrangement.

For F1 against temperature: the mean energy and the free energy of the arrangements (meV/atom above the lowest state, without vibrations), their entropy and heat capacity (k per atom), the lowest ordering's share, and the Warren–Cowley parameters of nearest shared sites (K-Rb, K-Cs, K-Au, K-Tl, Rb-Cs, Rb-Au, Rb-Tl, Cs-Au, Cs-Tl, Au-Tl), which are negative where unlike neighbours are commoner than by chance. Where the atoms' sizes differ much, that shell can miss the longer bonds, and since the parameters are normalised by the overall composition they can then pass their usual bounds. An ordering's symmetry copies count as arrangements here. A random arrangement's entropy is 0.686 k per atom.
100 K: E +0.3, F -0.2, S 0.056, C 0.056, lowest 23%, α 0.13 1.00 0.73 1.00 1.00 -0.45 1.00 1.00 1.00 -5.09; 17% rests on samples worth 5 independent ones
200 K: E +0.9, F -0.9, S 0.107, C 0.089, lowest 5.2%, α -0.24 1.00 0.60 1.00 1.00 -0.18 1.00 0.98 1.00 -5.26; 59% rests on samples worth 30 independent ones
300 K: E +1.8, F -2.0, S 0.149, C 0.130, lowest 1.4%, α -0.32 0.95 0.55 1.00 1.00 0.01 1.00 0.94 1.00 -5.39; 82% rests on samples worth 54 independent ones
450 K: E +4.0, F -4.4, S 0.218, C 0.197, lowest 0.2%, α -0.11 0.69 0.39 0.98 1.00 0.32 1.00 0.82 1.00 -5.50; 95% rests on samples worth 71 independent ones
600 K: E +6.6, F -7.6, S 0.274, C 0.194, lowest under 0.05%, α 0.10 0.51 0.35 0.95 0.98 0.36 1.00 0.62 1.00 -5.30; 99% rests on samples worth 58 independent ones
750 K: E +9.0, F -11.4, S 0.317, C 0.181, lowest under 0.05%, α 0.22 0.53 0.26 0.91 0.94 0.14 1.00 0.36 0.99 -4.69; 100% rests on samples worth 67 independent ones
900 K: E +11.2, F -15.7, S 0.347, C 0.151, lowest under 0.05%, α 0.29 0.62 0.15 0.86 0.90 -0.12 0.99 0.11 0.98 -4.01; 100% rests on samples worth 62 independent ones
1050 K: E +13.0, F -20.4, S 0.369, C 0.126, lowest under 0.05%, α 0.32 0.69 0.04 0.82 0.87 -0.29 0.98 -0.08 0.97 -3.51; 100% rests on samples worth 52 independent ones
1200 K: E +14.5, F -25.2, S 0.384, C 0.109, lowest under 0.05%, α 0.32 0.74 -0.05 0.78 0.86 -0.37 0.96 -0.21 0.97 -3.17; 100% rests on samples worth 49 independent ones
1500 K: E +17.0, F -35.5, S 0.406, C 0.090, lowest under 0.05%, α 0.28 0.79 -0.18 0.72 0.85 -0.40 0.92 -0.37 0.97 -2.83; 100% rests on samples worth 53 independent ones
1800 K: E +19.3, F -46.2, S 0.422, C 0.084, lowest under 0.05%, α 0.23 0.82 -0.25 0.69 0.85 -0.35 0.88 -0.44 0.96 -2.69; 100% rests on samples worth 62 independent ones

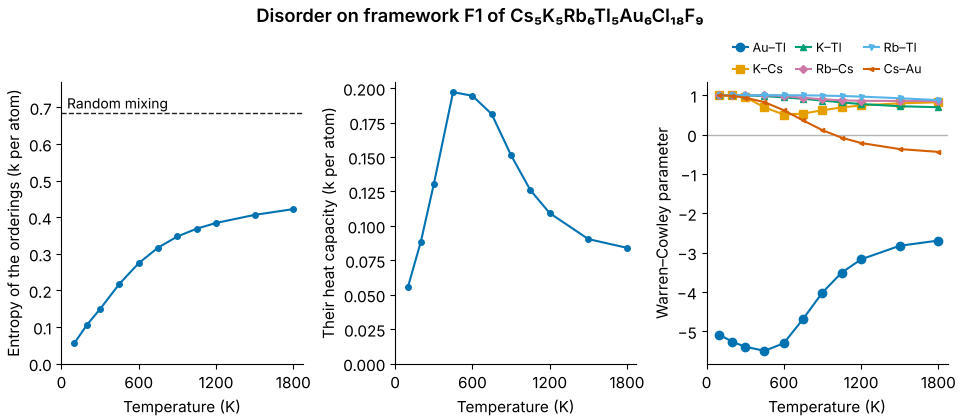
The orderings of framework F1 in equilibrium, without vibrations. Their entropy is 0.149 k per atom at 300 K and 0.347 at 900 K, against 0.686 for random mixing. A negative Warren–Cowley parameter means that unlike neighbours are commoner than by chance (the 6 largest of 10 pairs are shown).

The lowest ordering of F1:
P1; a 11.695, b 12.512, c 12.930, α 63.8, β 70.1, γ 89.7
Cs 0.499 0.017 0.600
Cs 0.247 0.702 0.124
Cs 0.984 0.765 0.421
Cs 0.804 0.852 0.741
Cs 0.321 0.101 0.878
K 0.655 0.094 0.917
K 0.564 0.720 0.160
K 0.603 0.368 0.325
K 0.374 0.948 0.261
K 0.576 0.397 0.580
Rb 0.185 0.269 0.426
Rb 0.863 0.118 0.167
Rb 0.828 0.423 0.678
Rb 0.945 0.474 0.015
Rb 0.624 0.718 0.447
Rb 0.321 0.542 0.484
Tl 0.335 0.573 0.801
Tl 0.450 0.312 0.961
Tl 0.885 0.543 0.304
Tl 0.865 0.209 0.414
Tl 0.947 0.898 0.026
Au 0.142 0.932 0.676
Au 0.541 0.557 0.959
Au 0.150 0.227 0.160
Au 0.030 0.230 0.799
Au 0.587 0.237 0.144
Au 0.170 0.712 0.638
Cl 0.352 0.260 0.577
Cl 0.202 0.865 0.842
Cl 0.769 0.950 0.459
Cl 0.633 0.622 0.751
Cl 0.759 0.314 0.967
Cl 0.153 0.415 0.144
Cl 0.132 0.037 0.178
Cl 0.072 0.498 0.429
Cl 0.445 0.494 0.167
Cl 0.931 0.149 0.719
Cl 0.525 0.896 0.895
Cl 0.089 0.991 0.507
Cl 0.831 0.702 0.023
Cl 0.121 0.315 0.881
Cl 0.425 0.152 0.329
Cl 0.371 0.809 0.537
Cl 0.679 0.933 0.167
Cl 0.971 0.615 0.727
F 0.987 0.749 0.203
F 0.432 0.529 0.645
F 0.440 0.105 0.039
F 0.785 0.571 0.479
F 0.347 0.745 0.273
F 0.593 0.292 0.792
F 0.808 0.292 0.238
F 0.575 0.556 0.364
F 0.668 0.239 0.509
Cs has 6 or 7 Cl/F at 2.80–3.87 Å (uncounted ones from 3.52); K has 6 Cl/F at 2.49–3.41 Å; Rb has 5 to 7 Cl/F at 2.63–3.64 Å; Tl has 2 to 4 Cl/F at 2.26–3.27 Å (uncounted ones from 3.32); Au has 2 Cl at 2.26–2.28 Å.
Volume 29.10 Å³/atom. Energy 0.0 meV/atom.

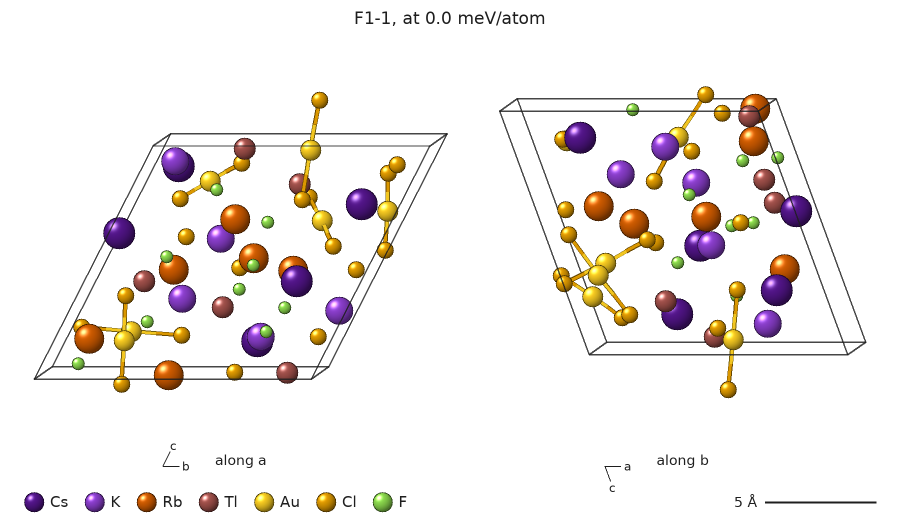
F1-1, at 0.0 meV/atom, seen along a (left) and along b (right), with its conventional cell outlined. The bonds of Cs, K, Rb and Tl are left out.

The special quasirandom structure of F1, relaxed:
P1; a 11.857, b 12.822, c 12.996, α 103.2, β 112.5, γ 103.3
Cs 0.215 0.957 0.091
Cs 0.648 0.540 0.456
Cs 0.170 0.252 0.488
Cs 0.292 0.284 0.956
Cs 0.401 0.500 0.823
K 0.370 0.646 0.567
K 0.641 0.938 0.859
K 0.767 0.574 0.105
K 0.505 0.896 0.388
K 0.158 0.607 0.088
Rb 0.016 0.417 0.774
Rb 0.800 0.671 0.840
Rb 0.873 0.038 0.735
Rb 0.403 0.755 0.024
Rb 0.318 0.042 0.687
Rb 0.569 0.277 0.707
Tl 0.939 0.277 0.029
Tl 0.096 0.762 0.369
Tl 0.860 0.818 0.465
Tl 0.100 0.757 0.688
Tl 0.880 0.925 0.194
Au 0.583 0.111 0.083
Au 0.970 0.605 0.479
Au 0.300 0.414 0.265
Au 0.391 0.220 0.331
Au 0.799 0.193 0.507
Au 0.524 0.592 0.194
Cl 0.654 0.753 0.986
Cl 0.934 0.030 0.006
Cl 0.564 0.027 0.214
Cl 0.828 0.465 0.296
Cl 0.086 0.697 0.862
Cl 0.169 0.505 0.293
Cl 0.341 0.090 0.411
Cl 0.482 0.462 0.599
Cl 0.141 0.496 0.601
Cl 0.669 0.777 0.653
Cl 0.906 0.070 0.490
Cl 0.570 0.024 0.648
Cl 0.847 0.456 0.921
Cl 0.001 0.769 0.123
Cl 0.355 0.815 0.776
Cl 0.600 0.190 0.948
Cl 0.130 0.964 0.803
Cl 0.708 0.325 0.543
F 0.018 0.256 0.885
F 0.527 0.488 0.058
F 0.084 0.910 0.505
F 0.423 0.331 0.243
F 0.334 0.259 0.726
F 0.871 0.760 0.285
F 0.323 0.803 0.185
F 0.257 0.518 0.959
F 0.531 0.696 0.335
Cs has 5 to 7 Cl/F at 2.84–3.77 Å; K has 4 to 6 Cl/F at 2.47–3.38 Å; Rb has 6 or 7 Cl/F at 2.61–3.70 Å; Tl has 3 or 4 Cl/F at 2.35–3.25 Å; Au has 1 or 2 Cl/F at 1.96–2.30 Å; Tl–Au contacts of 2.56 Å.
Volume 30.79 Å³/atom. Energy +81.0 meV/atom.

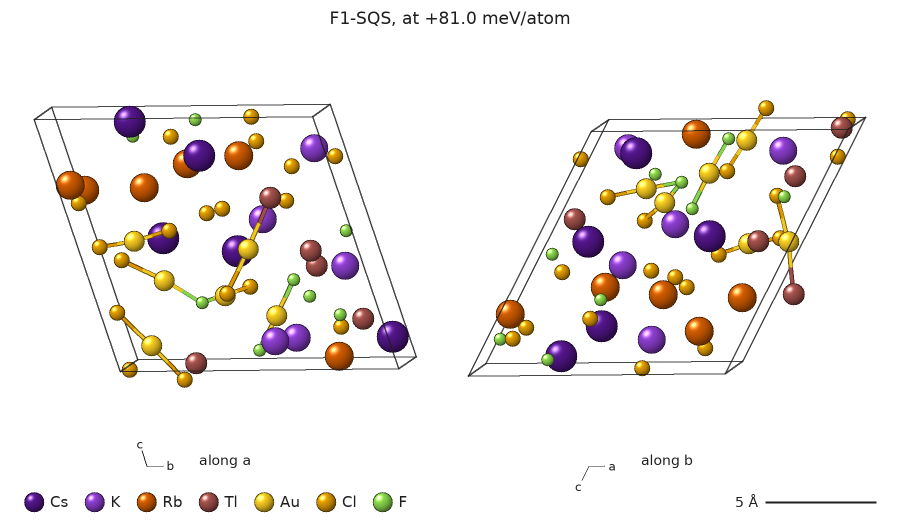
F1-SQS, at +81.0 meV/atom, seen along a (left) and along b (right), with its conventional cell outlined. The bonds of Cs, K, Rb and Tl are left out.

## Competing phases

900 phases of these elements were relaxed in the same potential. They are known or predicted structures, some with an element swapped. The lowest mixture of them with the composition Cs5K5Rb6Tl5Au6Cl18F9, by shares of the atoms, with formation energies in eV per atom:
0.1296 of KCl (Fm-3m), -2.1772
0.1296 of RbCl (Fm-3m), -2.1695
0.0741 of TlCl (Pm-3m), -0.9810
0.1111 of Au (Fm-3m), 0.0000
0.2778 of Cs3TlCl6 (Pbcm), -1.6912
0.0463 of Cs2KTlF6 (P-1), -2.6184
0.2315 of KRb2TlF6 (P21/c), -2.5941
The mixture's formation energy is -1.8276 and that of the lowest state of Cs5K5Rb6Tl5Au6Cl18F9 is -1.7101 eV per atom, so the crystal lies 117.5 meV/atom above the mixture at 0 K, without zero-point energy. At 0 K in this potential, Cs5K5Rb6Tl5Au6Cl18F9 is unstable against decomposition into KCl, RbCl, TlCl, Au, Cs3TlCl6, Cs2KTlF6 and KRb2TlF6. A competing phase that the list lacks would raise that height.

Other phases, with the space group that each started in, its formation energy in eV per atom and its height in meV per atom above that mixture's plane:
K2TlF5 (Pnma) -2.505, +2
KRb4Cl5 (R-3m) -2.169, +2
KRb5Cl6 (C2/m) -2.169, +2
K2RbCl3 (P-3m1) -2.172, +2
Rb3TlCl6 (P21/c) -1.652, +3
KRbCl2 (R-3m) -2.171, +3
K5RbCl6 (C2/m) -2.173, +3
K4RbCl5 (C2/m) -2.173, +3
KRb2Cl3 (P-3m1) -2.169, +3
KRb3Cl4 (Cmmm) -2.168, +4
Cs2TlCl5 (Pnma) -1.552, +4
K5Rb3Cl8 (R-3m) -2.170, +4
K3TlF6 (P21/c) -2.593, +4
K3RbCl4 (Cmmm) -2.171, +4
Cs11Tl6Cl29 (C2/m) -1.521, +6
Rb5TlCl6 (C2/m) -1.966, +6
Rb4TlCl5 (I4/m) -1.926, +6
K5TlCl6 (C2/m) -1.971, +7
Rb3TlCl4 (I4/mmm) -1.865, +7
TlCl (Cmcm) -0.973, +8
K4TlCl5 (I4/m) -1.930, +8
Au (P63/mmc) 0.009, +8
Au (Cmcm) 0.009, +8
K3TlCl4 (I4/mmm) -1.869, +9
Rb3TlF6 (P21/c) -2.583, +9
Cs3Tl2Cl9 (R-3c) -1.451, +9
CsRb5Cl6 (C2/m) -2.170, +10
Rb2TlCl3 (Immm) -1.763, +10
RbTlCl2 (P4/mmm) -1.564, +11
CsRb4Cl5 (Immm) -2.169, +12
K2TlCl3 (Immm) -1.766, +13
CsRb3Cl4 (Cmmm) -2.170, +15
KTlCl2 (P4/mmm) -1.564, +15
Rb3TlF6 (P21/c) -2.577, +16
CsRb2Cl3 (P-3m1) -2.174, +16
RbTlCl2 (Fd-3m) -1.559, +16
RbTl2Cl3 (Immm) -1.361, +16
KTlCl2 (Fd-3m) -1.562, +17
KTl2Cl3 (Immm) -1.362, +18
RbCl (Pm-3m) -2.151, +18
RbTl4Cl5 (Immm) -1.200, +18
CsTlCl3 (R-3) -1.422, +19
RbTl3Cl4 (Cmmm) -1.259, +19
RbTl5Cl6 (C2/m) -1.160, +20
KTl4Cl5 (Immm) -1.201, +20
Rb2TlF5 (Pnma) -2.483, +20
CsK5Cl6 (C2/m) -2.166, +20
KTl3Cl4 (Cmmm) -1.260, +20
KTl5Cl6 (C2/m) -1.160, +20
Cs2RbTlF6 (P21/c) -2.596, +20
K2TlCl2F3 (C2/c) -2.096, +20
Cs2KTlCl6 (Fm-3m) -1.660, +21
TlCl (Fm-3m) -0.959, +22
CsRbCl2 (R-3m) -2.178, +22
CsK2Cl3 (P-3m1) -2.172, +23
CsCl (Pm-3m) -2.205, +25
CsK4Cl5 (Immm) -2.162, +26
CsTlCl3 (Fm-3m) -1.415, +26
Tl2Cl3 (Pnma) -0.914, +27
Cs2RbCl3 (P-3m1) -2.183, +27
Cs4TlCl6 (R-3) -1.844, +27
Cs5Rb3Cl8 (R-3m) -2.180, +28
K3TlF6 (Pn-3) -2.569, +28
K3TlF6 (Fd-3) -2.569, +28
CsK3Cl4 (Cmmm) -2.162, +29
K3TlCl6 (P21/c) -1.630, +29
CsTl5Cl6 (C2/m) -1.160, +29
KRb2TlF6 (Fm-3m) -2.565, +30
Cs2RbTlF6 (Fm-3m) -2.587, +30
KCl (P63/mmc) -2.147, +30
CsKCl2 (R-3m) -2.173, +30
Cs3RbCl4 (Cmmm) -2.183, +32
CsTl4Cl5 (Immm) -1.198, +33
Cs4RbCl5 (Immm) -2.185, +33
Cs5RbCl6 (C2/m) -2.187, +33
Cs2TlF5 (C2/m) -2.499, +34
CsCl (Fm-3m) -2.195, +35
Cs2KCl3 (P-3m1) -2.177, +35
Cs3TlCl6 (P21/c) -1.656, +36
RbTlCl3 (C2/c) -1.381, +36
K6Cl5F (C2/m) -2.270, +37
CsTl3Cl4 (Cmmm) -1.256, +38
CsTlCl2 (R-3m) -1.567, +39
RbTlF3 (P21/c) -2.316, +39
Rb3Tl2Cl9 (R-3c) -1.394, +40
Cs2RbTlCl6 (Fm-3m) -1.639, +40
Cs5TlCl6 (C2/m) -1.982, +40
Cs5K3Cl8 (R-3m) -2.170, +41
Cs4TlCl5 (I4) -1.940, +41
Rb6Cl5F (C2/m) -2.259, +41
Cs4KCl5 (Immm) -2.178, +42
Cs3TlCl4 (P2/c) -1.876, +42
KF (Fm-3m) -2.916, +42
CsTlF3 (R-3) -2.336, +43
K3TlCl6 (P21/c) -1.616, +43
Cs3KCl4 (Cmmm) -2.173, +44
CsTl2Cl3 (I4/mmm) -1.353, +44
RbTlF3 (P-1) -2.310, +45
K3Rb2Cl5 (C2/m) -2.128, +46
Cs2Tl3Cl5 (C2/m) -1.435, +46
RbTl3Cl6 (P21/c) -1.132, +47
KTl3Cl6 (P21/c) -1.133, +48
Cs3TlF6 (P21/c) -2.581, +48
KTlF3 (C2/c) -2.310, +48
Rb2Tl3Cl5 (C2/m) -1.409, +48
CsTlF3 (Fm-3m) -2.330, +49
KCl (Pm-3m) -2.127, +50
K4Cl3F (P2/c) -2.321, +52
CsTlCl4 (P212121) -1.280, +52
K3Cl2F (P-3m1) -2.386, +52
CsTl3Cl6 (P21/c) -1.139, +52
Cs2Rb3Cl5 (C2/m) -2.141, +53
KTlF4 (P31) -2.303, +53
KTl3F6 (P21/c) -2.064, +55
K5RbF6 (C2/m) -2.903, +55
KTlCl3 (C2/c) -1.364, +56
K4RbF5 (C2/m) -2.901, +57
Cs3K2Cl5 (Imm2) -2.152, +57
RbTlCl4 (I41/a) -1.254, +58
K5ClF4 (R-3m) -2.742, +60
K3RbF4 (Cmmm) -2.896, +61
CsTlCl4 (Pnma) -1.270, +62
RbTlF4 (Pca21) -2.291, +62
RbTlF4 (Pbcm) -2.291, +62
CsRbTl2Cl8 (I-4) -1.259, +62
CsTlCl4 (I41/a) -1.269, +63
K2RbF3 (C2/m) -2.892, +64
RbTl3F6 (P21/c) -2.053, +64
K5TlF6 (C2/m) -2.694, +65
K3ClF2 (Immm) -2.633, +66
KTlCl4 (I41/a) -1.245, +69
Cs2TlCl3 (R-3c) -1.745, +69
K4TlF5 (I4) -2.650, +70
Rb2ClF (Pnma) -2.490, +70
CsTlF4 (Pbcm) -2.303, +71
CsTlF4 (Pca21) -2.303, +71
KTlF4 (Pbcm) -2.285, +71
Cs4Tl3Cl10 (I4/mmm) -1.463, +71
Cs3Tl2Cl7 (I4/mmm) -1.501, +72
KRbF2 (R-3m) -2.883, +72
CsKTl2Cl8 (I-4) -1.250, +73
Tl5Cl9 (R-3c) -0.852, +73
Cs2TlCl4 (I4/mmm) -1.593, +73
K6ClF5 (C2/m) -2.754, +74
CsTlCl3 (Pm-3m) -1.367, +75
Cs2TlF5 (P4/mmm) -2.459, +75
KTlF4 (P21/m) -2.279, +77
K3TlF4 (P4mm) -2.582, +78
Rb5Cl2F3 (C2/m) -2.560, +78
Cs3TlF6 (Fm-3m) -2.550, +79
Cs6Cl5F (C2/m) -2.281, +79
KTlCl4 (Pnna) -1.235, +79
CsTl3F6 (P21/c) -2.050, +79
KTlCl4 (P21/c) -1.234, +80
RbTlCl3 (Fm-3m) -1.337, +80
KTl2Cl4 (C2/m) -1.214, +81
TlCl2 (I41/a) -0.834, +81
KRb2F3 (Immm) -2.872, +81
RbTlF4 (P4/nmm) -2.272, +82
TlF (Pbcm) -1.681, +82
Cs2Tl2Cl5 (Ima2) -1.431, +84
CsK5F6 (C2/m) -2.884, +84
Tl3F5 (Pnma) -1.825, +84
RbTlCl4 (Pnma) -1.227, +85
KRb3F4 (Cmmm) -2.868, +85
K2TlF3 (C2/m) -2.475, +85
K3Tl4Cl8 (C2/m) -1.361, +86
KRb4F5 (Immm) -2.866, +86
KRb5F6 (C2/m) -2.865, +87
TlF (Aem2) -1.675, +87
TlF (P4/nmm) -1.675, +87
CsK4F5 (C2/m) -2.881, +88
K3Tl2Cl9 (R-3c) -1.348, +89
TlCl2 (Pnna) -0.825, +90
RbF (Fm-3m) -2.859, +92
Rb3ClF2 (Immm) -2.595, +96
Cs4Cl3F (P2/c) -2.327, +99
Rb4TlF5 (I4) -2.612, +101
KTl3F4 (Pm) -1.960, +102
KTlF2 (R-3m) -2.259, +102
Rb5TlF6 (C2/m) -2.651, +102
KTl2F7 (C2/m) -2.133, +102
Cs3Cl2F (P-3m1) -2.388, +103
CsK2F3 (P-3m1) -2.873, +104
Rb3TlF4 (I4/mmm) -2.548, +106
Rb5ClF4 (C2/m) -2.689, +106
K3Rb2F5 (C2/m) -2.848, +107
KF (Pm-3m) -2.851, +108
TlF2 (C2/c) -1.849, +108
Cs3Au3Cl8 (C2/c) -1.127, +109
CsRb5F6 (C2/m) -2.852, +109
Rb6ClF5 (C2/m) -2.711, +110
CsAuCl3 (I4/mmm) -1.096, +110
RbTl2F7 (Cmmm) -2.123, +111
CsRb4F5 (C2/m) -2.851, +112
CsTl2F7 (Cmmm) -2.134, +113
RbTlF2 (Pmc21) -2.244, +113
Rb2TlF3 (C2/m) -2.442, +113
Rb3AuCl6 (P21/c) -1.422, +115
TlF2 (P21/c) -1.842, +115
KTl2F3 (Immm) -2.045, +116
KTl4F5 (I4/m) -1.886, +116
CsRb2F3 (Immm) -2.846, +125
Rb3Au3Cl8 (C2/c) -1.084, +126
Cs2ClF (R-3m) -2.495, +126
RbAuCl3 (C2/m) -1.053, +128
CsKF2 (R-3m) -2.857, +129
KTl2F7 (Cmmm) -2.107, +129
RbTl3F10 (P63mc) -2.054, +129
Cs3AuCl6 (P21/c) -1.443, +130
RbTl2F3 (Pmc21) -2.028, +131
RbAuCl3 (P21/c) -1.050, +131
Cs5Cl2F3 (C2/m) -2.567, +132
CsAuCl4 (C2/c) -1.000, +136
CsRbF2 (R-3m) -2.846, +136
CsTlF2 (C2/m) -2.248, +139
RbAuCl4 (C2/c) -0.974, +142
RbAuCl4 (P21/c) -0.973, +142
Cs2AuCl5 (I4mm) -1.267, +142
Cs2TlF3 (Cmc21) -2.453, +142
K3AuCl6 (P21/c) -1.398, +143
RbTl3F10 (Pmma) -2.039, +144
CsAuCl4 (P21/c) -0.991, +144
Cs3TlF4 (R3m) -2.555, +145
Cs3ClF2 (P-3m1) -2.607, +145
RbAuCl4 (P21/c) -0.970, +145
Rb3Au2Cl7 (Ccce) -1.201, +145
Cs5Rb3F8 (R-3m) -2.842, +147
Tl3Au3Cl8 (C2/c) -0.552, +149
Cs2RbF3 (Immm) -2.842, +150
RbF (Pm-3m) -2.801, +150
Cs2KF3 (Immm) -2.843, +151
RbAuCl3 (I4/mmm) -1.029, +153
Tl2F5 (P63mc) -1.860, +153
CsTl2F3 (Pmc21) -2.025, +154
Cs3RbF4 (Cmmm) -2.840, +156
K2AuCl4 (P4/mmm) -1.311, +157
K3Au3Cl8 (C2/c) -1.056, +157
Cs4RbF5 (I4/m) -2.842, +158
TlAuCl3 (P21/c) -0.547, +159
Cs5RbF6 (C2/m) -2.842, +159
KAuCl3 (P21/c) -1.025, +160
Cs2Rb3F5 (C2/m) -2.815, +160
Cs4KF5 (I4/m) -2.841, +160
TlAuCl3 (P-1) -0.546, +160
Cs5KF6 (C2/m) -2.842, +161
Cs4TlF5 (I4) -2.600, +162
Cs3KF4 (Cmmm) -2.836, +163
KAuCl4 (P21/c) -0.955, +163
KAuCl4 (Pc) -0.955, +163
KAuCl4 (C2/c) -0.950, +167
Cs5ClF4 (C2/m) -2.688, +168
CsF (Fm-3m) -2.844, +168
TlAuCl4 (C2/c) -0.549, +170
Cs5TlF6 (C2/m) -2.633, +171
Cs6ClF5 (C2/m) -2.709, +173
TlCl3 (C2/m) -0.693, +189
TlF3 (Pnma) -1.848, +207
KAuCl3 (I4/mmm) -0.976, +208
CsF (Pm-3m) -2.770, +242
Cs2AuCl7 (I4/mmm) -1.035, +249
TlAu5 (P6/mmm) 0.079, +275
KCl2 (C2/m) -1.421, +292
Rb6AuCl5 (C2/m) -1.811, +293
Cs3AuF6 (P4/mnc) -2.215, +296
KClF (I4/mmm) -1.934, +299
K6AuCl5 (C2/m) -1.812, +300
CsCl2 (C2/m) -1.447, +302
AuCl (I41/amd) -0.088, +304
KRbCl2F2 (I4mm) -1.919, +312
RbClF (I4/mmm) -1.915, +314
AuCl (P42/ncm) -0.077, +315
Cs2KAuF6 (Fm-3m) -2.183, +318
Cs6AuCl5 (C2/m) -1.846, +319
Tl2Au7 (R-3m) 0.063, +324
KAuF4 (I4/mcm) -1.824, +336
KAuF4 (C2/c) -1.824, +336
KAuF4 (P2/c) -1.824, +336
TlCl4 (C2/m) -0.526, +336
RbAuF4 (I4/mcm) -1.814, +343
RbAuF4 (C2/c) -1.814, +343
RbAuF4 (P2/c) -1.814, +343
Cs2RbAuF6 (Fm-3m) -2.152, +347
CsClF (I4/mmm) -1.920, +350
TlAu3 (C2/m) 0.055, +350
RbAuF4 (Immm) -1.805, +352
Rb5AuCl4 (I4/mmm) -1.738, +353
CsAuF4 (Immm) -1.822, +356
K5AuCl4 (C2/m) -1.741, +357
AuCl2 (P-1) -0.160, +363
CsAuF4 (I4/mcm) -1.811, +366
CsAuF4 (C2/c) -1.811, +366
RbTl2F8 (C2/m) -1.872, +372
Cs5AuCl4 (I4/mmm) -1.776, +376
KTlAu10 (Pmmm) -0.019, +376
KTl2F8 (C2/m) -1.864, +382
RbTlAu10 (Pmmm) -0.004, +391
AuCl3 (P21/c) -0.195, +393
Cs6Cl5 (C2/m) -1.967, +395
AuCl3 (P21/c) -0.193, +395
RbCl3 (Pnma) -1.077, +400
CsCl3 (Pnma) -1.107, +401
Cs4Au3F12 (Im-3) -1.845, +412
Rb3AuF7 (P4/mbm) -2.047, +416
CsTlAu10 (Pmmm) 0.018, +422
KCl3 (Pnma) -1.058, +423
Cs3AuF7 (P4/mbm) -2.073, +423
CsRbCl6 (P-1) -1.067, +425
TlAu2 (Fd-3m) 0.035, +428
Rb4AuCl3 (Cmmm) -1.633, +438
KCl2F (P4/mmm) -1.429, +442
TlAu2 (P63/mmc) 0.051, +444
RbCl2F (P4/mmm) -1.424, +444
TlCl5 (Pm) -0.404, +446
CsKCl6 (P-1) -1.043, +451
Rb2AuF6 (C2/m) -1.902, +452
KTl2Au9 (R-3m) -0.040, +454
Cs2Rb3Cl4 (C2/m) -1.895, +455
KRbCl6 (P-1) -1.020, +458
Cs4AuCl3 (Cmmm) -1.672, +460
Cs2AuF6 (C2/m) -1.920, +461
CsCl2F (P4/mmm) -1.436, +462
Cs4RbF6 (R-3c) -2.477, +463
Cs4RbCl4 (C2/m) -1.912, +465
K6TlF12 (R-3) -2.203, +469
RbTl2Au9 (R-3m) -0.023, +470
Cs5Cl4 (I4/m) -1.919, +472
Cs2AuF6 (Fm-3m) -1.909, +473
KAu5 (P6/mmm) -0.120, +475
KRbAu10 (Pmmm) -0.105, +488
CsCl4 (P21/c) -0.866, +497
Au2F (P1) -0.283, +500
TlAuF6 (P41212) -1.407, +501
RbAu5 (P6/mmm) -0.091, +502
KCl3 (R-3m) -0.968, +512
RbCl4 (P1) -0.823, +515
CsKAu10 (Pmmm) -0.086, +518
CsRbAu10 (Pmmm) -0.071, +531
Rb3AuF8 (P63mc) -1.922, +532
Tl2Au3 (Fdd2) 0.064, +535
CsAu2F7 (C2/c) -1.471, +540
CsCl5 (Cm) -0.726, +540
RbAu2F7 (C2/c) -1.455, +544
CsClF2 (R-3m) -1.744, +545
KAu2F7 (C2/c) -1.450, +550
Cs3AuF8 (P63mc) -1.931, +553
CsAu5 (P6/mmm) -0.052, +561
RbCl5 (Cm) -0.682, +563
KClF2 (R-3m) -1.694, +568
RbClF2 (R-3m) -1.688, +570
KCl5 (Cm) -0.673, +575
Tl3Au4 (P21/m) 0.071, +575
KAuF5 (P-1) -1.609, +577
Cs4Cl3 (R-3m) -1.859, +578
Tl6Au7 (R-3m) 0.040, +584
K2F3 (Imma) -2.252, +585
CsClF2 (R-3m) -1.700, +589
Cs3AuCl2 (Immm) -1.500, +600
KRbF3 (Imma) -2.233, +601
Tl5Au6 (Cmmm) 0.078, +613
RbCl4F (P-1) -0.890, +616
K3ClF6 (P21/c) -1.940, +618
TlAu (P21/m) 0.033, +622
CsAuF5 (Immm) -1.579, +623
Rb3ClF6 (P21/c) -1.921, +632
TlAu (P63/mmc) 0.043, +632
TlAu (Pnma) 0.051, +640
CsCl4F (C2/c) -0.884, +643
K2Au7 (R-3m) -0.139, +655
Cs3ClF6 (P21/c) -1.928, +662
Au2Cl13 (P-1) -0.007, +673
AuClF2 (Pnna) -0.696, +674
CsAuF6 (R-3) -1.522, +698
Rb2Au7 (R-3m) -0.091, +699
RbAuF6 (R-3m) -1.501, +703
CsAuF6 (R-3m) -1.517, +703
Cs6AuCl4 (Cmcm) -1.586, +704
AuF (Pnma) -0.467, +707
CsAuF6 (R-3m) -1.511, +709
KAuF6 (R-3) -1.496, +711
Tl4Au3 (P-3) 0.040, +713
KAuF6 (R-3m) -1.490, +717
Tl5Au4 (C2/m) 0.064, +719
RbAuF6 (R-3) -1.485, +720

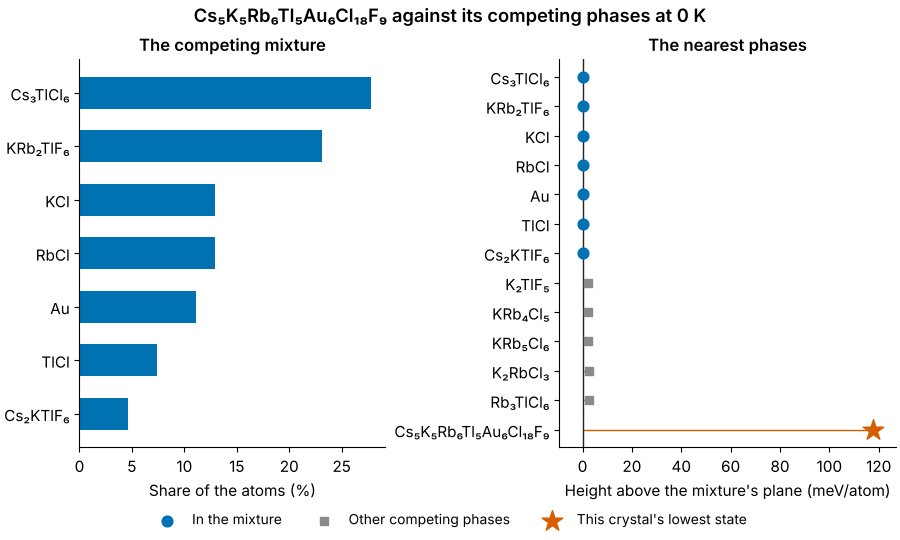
At 0 K the lowest state of Cs5K5Rb6Tl5Au6Cl18F9 lies 117.5 meV/atom above the lowest mixture of the competing phases that were tried, which by shares of the atoms is 28% Cs3TlCl6, 23% KRb2TlF6, 13% KCl, 13% RbCl, 11% Au, 7.4% TlCl and 4.6% Cs2KTlF6. On the right, the lowest form of each nearby phase is set against a plane through the mixture's energies.

## The polymorphs against temperature

A polymorph is one ordered structure, or one framework with all its orderings, and states of nearly the same structure count as one. Its free energy is its static energy, with the free energy of its own orderings if it has any, plus harmonic vibrations, which for a framework are interpolated between those of up to three orderings. The symmetry copies of a framework's lowest ordering don't count as entropy in it, though some may remain where its symmetry wasn't found. Polymorphs don't mix: at each temperature the crystal takes the one of lowest free energy. The harmonic estimate flatters floppy frameworks, above all when hot, and knows nothing of melting. Orderings are worked out for only a few frameworks at most, so any other polymorph has no entropy of mixing, and its free energy is an upper bound.

The polymorphs in order of free energy at 300 K, with the space group (at a tolerance of its own, so it can differ from the other tables') and the volume in Å³/atom of the lowest state, and the energy in meV per atom above the products: static, and then the free energy at 100, 300, 600 and 900 K:
F1, P1, 29.10: +117.5; +114.4, +107.1, +93.1, +76.0 (orderings of one framework)
S4, P1, 29.08: +118.7; +115.7, +110.3, +103.1, +96.5
S9, P1, 28.91: +119.8; +116.6, +110.9, +103.1, +95.6
S7, P1, 28.97: +119.4; +116.3, +111.0, +103.4, +96.3
S50, P1, 28.77: +121.7; +118.5, +113.2, +106.1, +99.6
S86, P1, 29.20: +123.1; +119.7, +113.6, +105.4, +97.8
S76, P1, 29.45: +122.8; +119.6, +113.8, +106.0, +98.9
S82, P1, 29.59: +123.0; +119.8, +113.9, +105.6, +97.9
S104, P1, 29.52: +123.3; +120.0, +114.2, +105.9, +98.2 (its lowest state is S90)
S88, P1, 29.62: +123.2; +120.1, +114.5, +106.9, +100.0
S139, P1, 29.61: +124.2; +120.7, +114.5, +106.2, +98.4
S1413, P1, 29.78: +132.8; +128.4, +120.5, +109.5, +99.0 (vibrations borrowed from the most alike state)

Would Cs5K5Rb6Tl5Au6Cl18F9 split into other compounds? At each temperature in K, its lowest polymorph, that polymorph's free energy in meV per atom above the products', so that it splits where this is positive, and the reaction:
0 (static): S1, +117.5; 4 Cs5K5Rb6Tl5Au6Cl18F9 → 14 KCl + 14 RbCl + 8 TlCl + 24 Au + 6 Cs3TlCl6 + Cs2KTlF6 + 5 KRb2TlF6
100: F1, +114.4; 4 Cs5K5Rb6Tl5Au6Cl18F9 → 6 Cs3TlCl6 + 14 KCl + 14 RbCl + 8 TlCl + 24 Au + Cs2KTlF6 + 5 KRb2TlF6
200: F1, +110.9; 6 Cs5K5Rb6Tl5Au6Cl18F9 → 4 Cs3TlCl6 + 21 KCl + 21 RbCl + 5 Rb3TlCl6 + 12 TlCl + 36 Au + 9 Cs2KTlF6
300: F1, +107.1; 6 Cs5K5Rb6Tl5Au6Cl18F9 → 4 Cs3TlCl6 + 21 KCl + 21 RbCl + 5 Rb3TlCl6 + 12 TlCl + 36 Au + 9 Cs2KTlF6
450: F1, +100.7; 2 Cs5K5Rb6Tl5Au6Cl18F9 → 7 KCl + 7 RbCl + Rb3TlCl6 + 4 TlCl + 12 Au + 3 Cs2KTlF6 + 2 Cs2RbTlCl6
600: F1, +93.1; 2 Cs5K5Rb6Tl5Au6Cl18F9 → 7 KCl + 7 RbCl + Rb3TlCl6 + 4 TlCl + 12 Au + 3 Cs2KTlF6 + 2 Cs2RbTlCl6
750: F1, +84.7; 2 Cs5K5Rb6Tl5Au6Cl18F9 → 7 KCl + 7 RbCl + Rb3TlCl6 + 12 Au + 3 Cs2KTlF6 + 2 RbTlCl2 + 4 CsTlCl3
900: F1, +76.0; 2 Cs5K5Rb6Tl5Au6Cl18F9 → 7 KCl + 7 RbCl + Rb3TlCl6 + 12 Au + 3 Cs2KTlF6 + 2 RbTlCl2 + 4 CsTlCl3

In this potential, at 100 K Cs5K5Rb6Tl5Au6Cl18F9 is unstable, and would split into Au, Cs2KTlF6, Cs3TlCl6, KCl, KRb2TlF6, RbCl and TlCl; at 200 and 300 K it is unstable, and would split into Au, Cs2KTlF6, Cs3TlCl6, KCl, Rb3TlCl6, RbCl and TlCl; at 450 and 600 K it is unstable, and would split into Au, Cs2KTlF6, Cs2RbTlCl6, KCl, Rb3TlCl6, RbCl and TlCl; at 750 and 900 K it is unstable, and would split into Au, Cs2KTlF6, CsTlCl3, KCl, Rb3TlCl6, RbCl and RbTlCl2. The products are the lowest mixture of the competing phases at each temperature, as ordered harmonic solids or ideal gases at 1 bar. There are no liquids, so a temperature at which a gas appears is rough. They form no solid solutions, which flatters a hot crystal. Nothing here says how fast it would split. Among the products at 0 K, Cs3TlCl6 came from a known structure with an element swapped. Cs2KTlF6 had over 1% of imaginary modes in a small supercell, which were counted as real, so the products' free energy is rough.

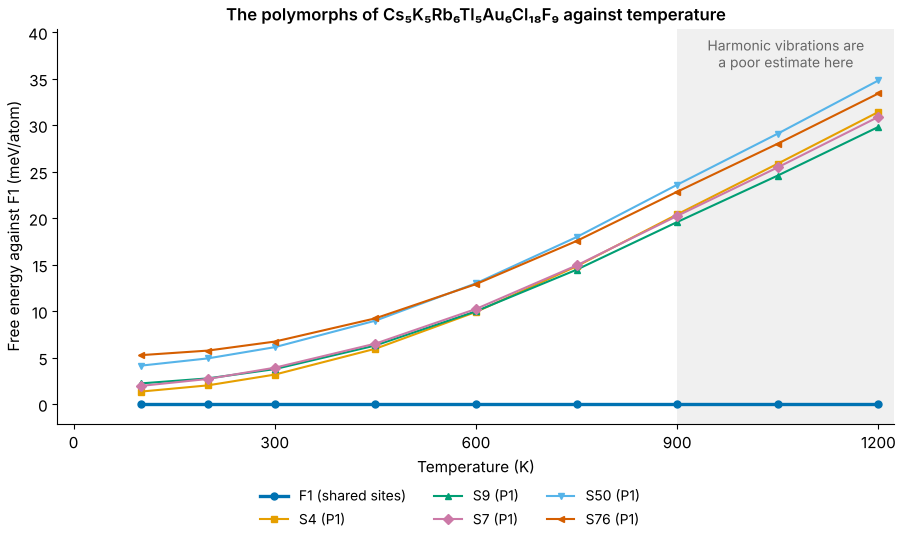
The free energies of the 6 polymorphs that come nearest to the lowest at some temperature up to 900 K, each with harmonic vibrations and any orderings of its own. The lowest is F1 from 100 to 900 K. The next is S4 at 300 K, 3.2 meV/atom higher, and S9 at 900 K, 19.6 meV/atom higher.

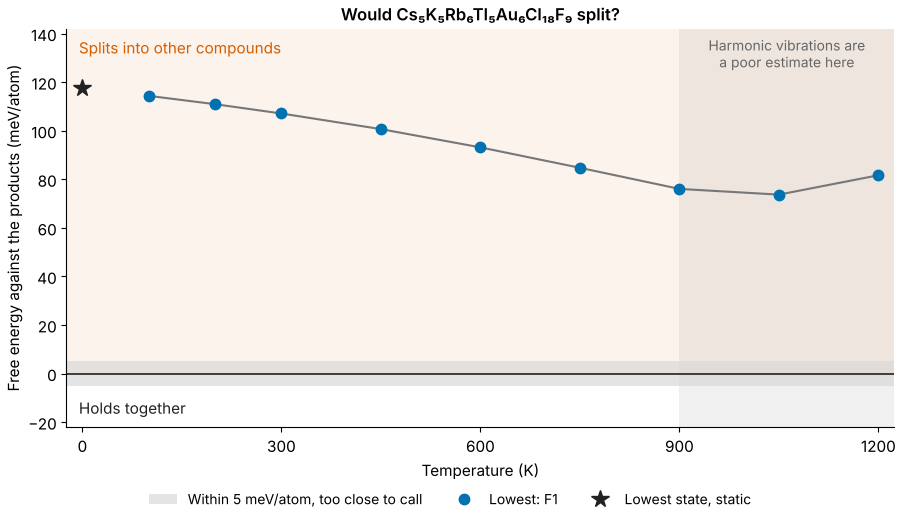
The free energy of the lowest polymorph against the lowest products at each temperature, in the learned potential with harmonic vibrations on both sides. It lies at +107.1 meV/atom at 300 K and +76.0 at 900 K. The products are Au, Cs2KTlF6, Cs3TlCl6, KCl, Rb3TlCl6, RbCl and TlCl at 300 K, and Au, Cs2KTlF6, CsTlCl3, KCl, Rb3TlCl6, RbCl and RbTlCl2 at 900 K. By 1200 K they are Au, Cs2KTlF6, Cs2RbCl3, KCl, KRb2Cl3, Cl2 gas and TlCl gas. They form no solid solutions, and nothing is allowed to melt.
